# The vibrations of CrGaS3O12

The nominal charges in CrGaS3O12 are Cr +3, Ga +3, S +6 and O -2. These are the harmonic vibrations of its low states, in a learned interatomic potential.

## S1, at 0.0 meV/atom

Harmonic phonons, in a supercell of 102 atoms: the mean frequency is 16.34 THz and the highest 39.70 THz.
This small supercell only interpolates most wave vectors, so imaginary modes in it are weak evidence of instability. They came out at q = (0, 0, 0.5), 1.77i THz (its cell is too large to follow); q = (0, 0.5, 0.5), 1.43i THz (its cell is too large to follow); q = (0.5, 0.5, 0.5), 0.62i THz (its cell is too large to follow).
On the mesh, 0.7% of the modes came out below 0.3i THz. Imaginary modes count as real in what follows.
The zero-point energy is 101.4 meV/atom. The vibrational free energy is 79.0 meV/atom at 300 K and -92.9 at 900 K, with entropies of 1.88 and 4.47 k per atom.

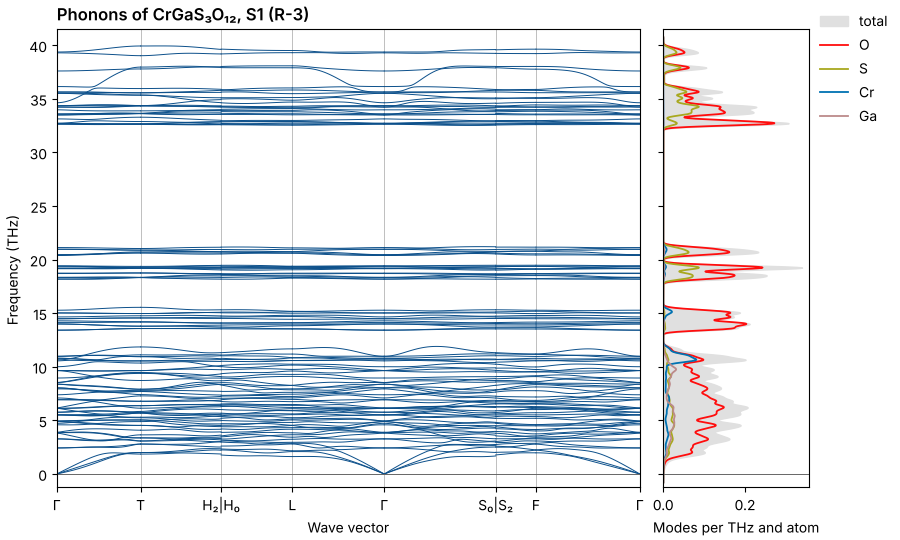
The phonon dispersion of S1, the lowest state, and its density of states by element, from finite displacements in a supercell of 1088 atoms in the learned potential, with no splitting of longitudinal and transverse optical modes at Γ. No branch is imaginary. The search's smaller supercell had given 1.77i THz at q = (0, 0, 0.5), which this one doesn't bear out. The top tenth of the frequency range, which ends near 40.0 THz, is 61% O and 39% S by kinetic energy, and the lowest 15% of the modes are 66% O.

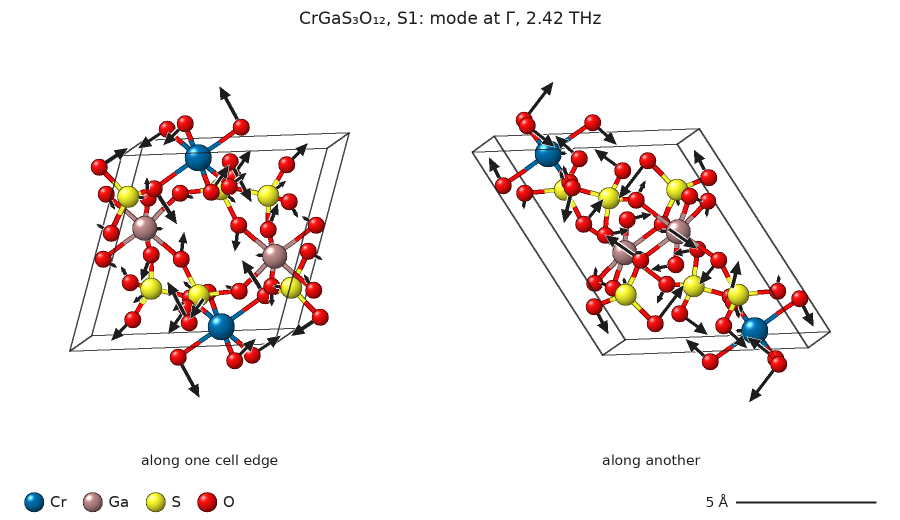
The lowest optical mode at Γ, in S1: 2.42 THz (81 cm⁻¹). By kinetic energy it is 87% O. The arrows give the atoms' displacements, much enlarged and seen along two edges of the cell. Those under 15% of the largest are left out.

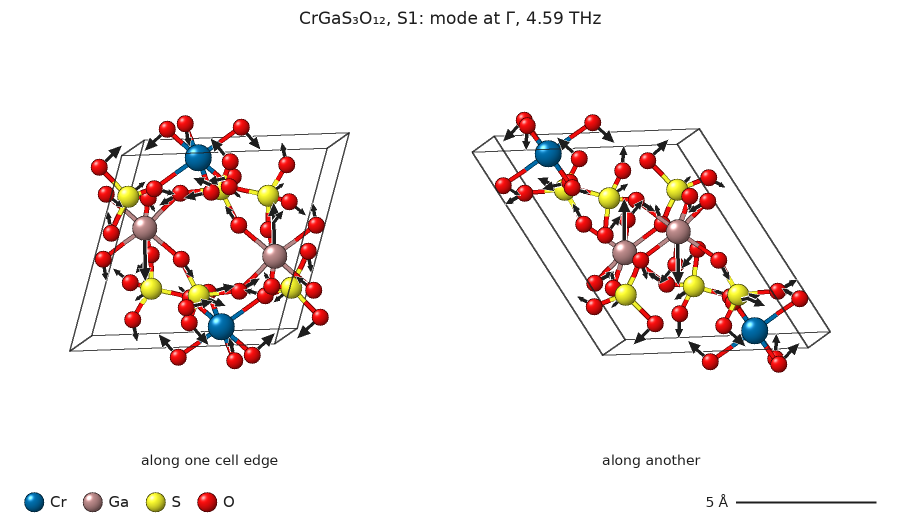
The mode at Γ in which Ga carries most of the motion, in S1: 4.59 THz (153 cm⁻¹). By kinetic energy it is 53% Ga, 32% O and 15% S. The arrows give the atoms' displacements, much enlarged and seen along two edges of the cell. Those under 15% of the largest are left out.

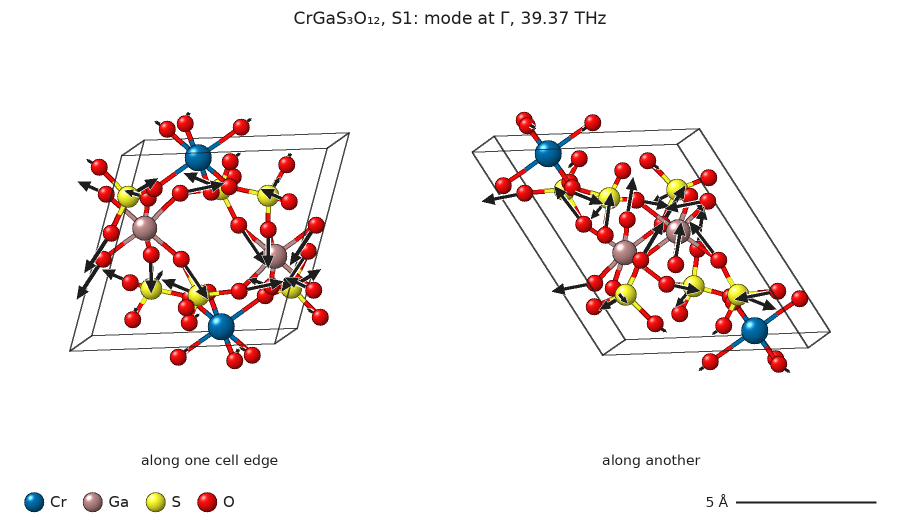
The highest mode at Γ, in S1: 39.37 THz (1313 cm⁻¹). By kinetic energy it is 63% O and 37% S. The arrows give the atoms' displacements, much enlarged and seen along two edges of the cell. Those under 15% of the largest are left out.

## S5, at +20.1 meV/atom

Harmonic phonons, in a supercell of 102 atoms: the mean frequency is 16.07 THz and the highest 40.45 THz.
Unstable at q = (0, 0, 0), 2.69i THz; q = (0, 0, 0.5), 2.17i THz (its cell is too large to follow); q = (0.5, 0.5, 0.5), 1.50i THz (its cell is too large to follow); q = (0.5, 0, 0), 1.49i THz (its cell is too large to follow).
Following a mode lowered the energy by 19.3 meV/atom, so this is a saddle point.
On the mesh, 2.0% of the modes came out below 0.3i THz. Imaginary modes count as real in what follows.
The zero-point energy is 100.0 meV/atom. The vibrational free energy is 74.1 meV/atom at 300 K and -108.0 at 900 K, with entropies of 2.07 and 4.67 k per atom.

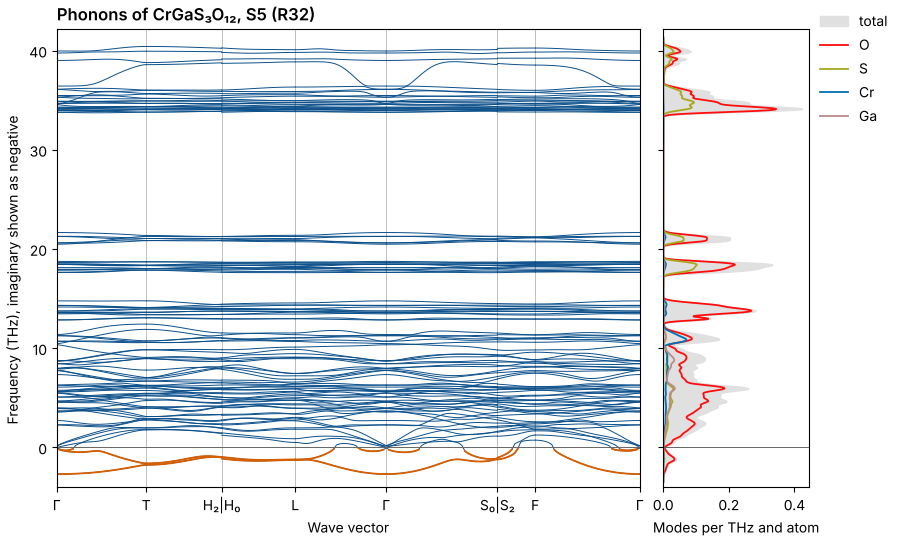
The phonon dispersion of S5, at +20.1 meV/atom, and its density of states by element, from finite displacements in a supercell of 1088 atoms in the learned potential, with no splitting of longitudinal and transverse optical modes at Γ. Branches fall to 2.69i THz, and 1.5% of all modes lie below 0.3i THz, so it is dynamically unstable. The top tenth of the frequency range, which ends near 40.5 THz, is 62% O and 38% S by kinetic energy.

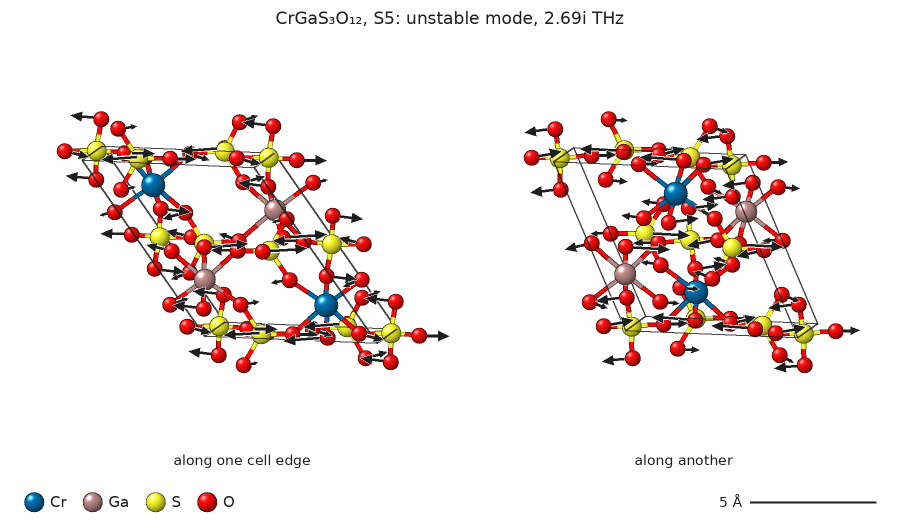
The softest mode of S5 among the wave vectors that the supercell holds, 2.69i THz at Γ, which is 100% O by kinetic energy. Moved along it and relaxed, the structure fell by 19.3 meV/atom. The arrows give the atoms' displacements, much enlarged and seen along two edges of the cell. Those under 15% of the largest are left out.

## S6, at +20.2 meV/atom

Harmonic phonons, in a supercell of 102 atoms: the mean frequency is 16.08 THz and the highest 40.08 THz.
Unstable at q = (0, 0, 0), 2.70i THz; q = (0, 0, 0.5), 1.79i THz (its cell is too large to follow); q = (0.5, 0.5, 0), 1.44i THz (its cell is too large to follow); q = (0, 0.5, 0), 1.44i THz (its cell is too large to follow).
Following a mode lowered the energy by 19.4 meV/atom, so this is a saddle point.
On the mesh, 1.5% of the modes came out below 0.3i THz. Imaginary modes count as real in what follows.
The zero-point energy is 100.0 meV/atom. The vibrational free energy is 73.8 meV/atom at 300 K and -108.8 at 900 K, with entropies of 2.08 and 4.68 k per atom.

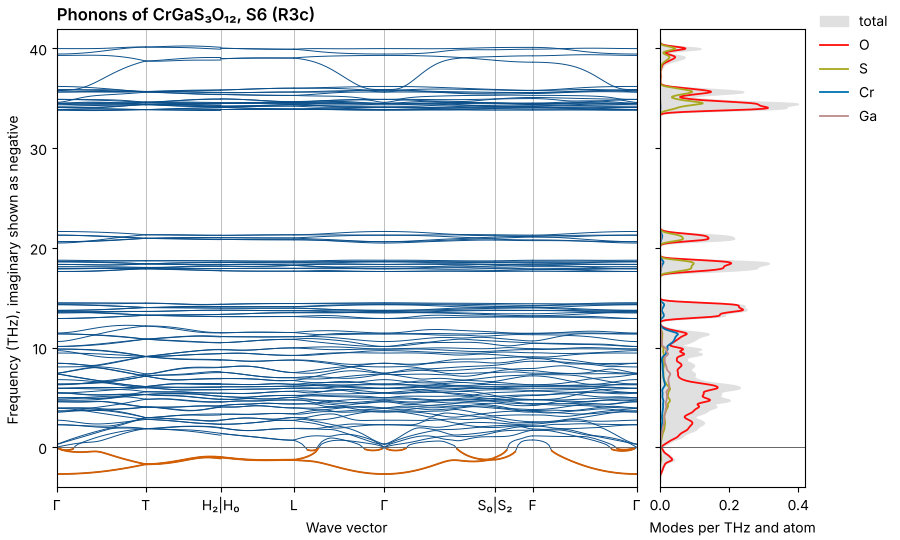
The phonon dispersion of S6, at +20.2 meV/atom, and its density of states by element, from finite displacements in a supercell of 1088 atoms in the learned potential, with no splitting of longitudinal and transverse optical modes at Γ. Branches fall to 2.69i THz, and 1.5% of all modes lie below 0.3i THz, so it is dynamically unstable. The top tenth of the frequency range, which ends near 40.3 THz, is 62% O and 38% S by kinetic energy.

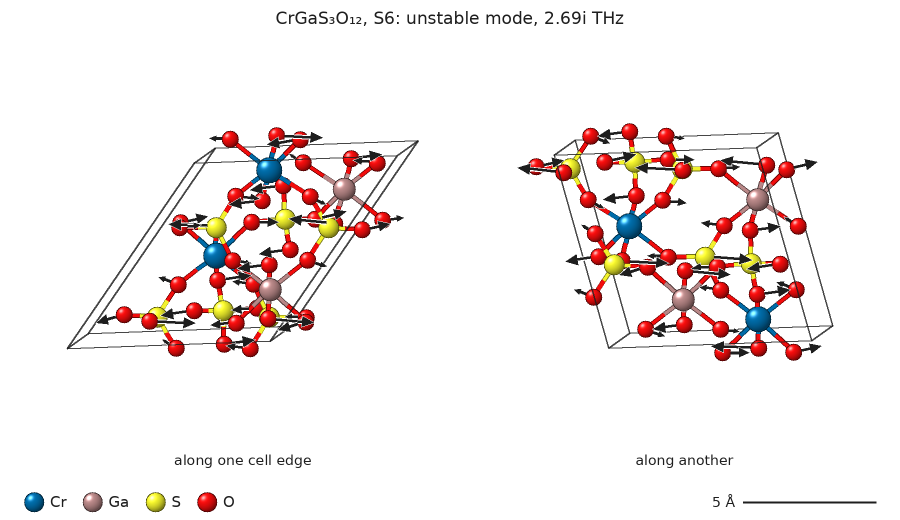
The softest mode of S6 among the wave vectors that the supercell holds, 2.69i THz at Γ, which is 100% O by kinetic energy. Moved along it and relaxed, the structure fell by 19.4 meV/atom. The arrows give the atoms' displacements, much enlarged and seen along two edges of the cell. Those under 15% of the largest are left out.
